# The statistical mechanics of In3Ag3N4O16

The nominal charges in In3Ag3N4O16 are In +3, Ag +1, N +5 and O -2. This works out the orderings within each of its polymorphs, which polymorph is lowest at each temperature, and whether it would split into other compounds. These energies come from a learned interatomic potential, not from DFT, and are for static structures at zero pressure. Heights are in meV per atom above the lowest state that the search found. A structure is given by its space group, its conventional cell in Å and degrees, and one atom of each site, with its Wyckoff position and fractional coordinates. Wave vectors and meshes refer to the primitive cell that was calculated, which isn't always the one printed. An atom's neighbours are those within 1.2 times the distance of its nearest, with each distance scaled by the two atoms' covalent radii, and any within the sum of those radii.

## Exchanges

The energy in eV to exchange two atoms and relax, from the cheapest to the dearest exchange tried:
In S1, in a cell of 52 atoms: N with Ag, 4.02 to 10.67; N with In, 3.26 to 6.77; Ag with In, 1.31 to 4.67.
In S2, in a cell of 52 atoms: N with Ag, 3.54 to 10.63; N with In, 2.46 to 6.01; Ag with In, 1.48 to 4.09.
In S3, in a cell of 52 atoms: N with Ag, 3.62 to 7.48; N with In, 3.98 to 6.11; Ag with In, 1.20 to 4.26.
In S4, in a cell of 52 atoms: N with Ag, 3.96 to 8.59; N with In, 3.75 to 6.62; Ag with In, 0.74 to 3.70.
In S5, in a cell of 52 atoms: N with Ag, 2.61 to 10.62; N with In, 3.95 to 5.51; Ag with In, 0.73 to 4.50.
In S6, in a cell of 52 atoms: N with Ag, 2.31 to 10.60; N with In, 3.68 to 6.25; Ag with In, 0.96 to 3.63.
In S7, in a cell of 52 atoms: N with Ag, 2.87 to 10.93; N with In, 3.91 to 7.11; Ag with In, 1.66 to 4.35.
In S8, in a cell of 52 atoms: N with Ag, 4.29 to 10.23; N with In, 2.97 to 6.14; Ag with In, 1.65 to 4.12.
In S9, in a cell of 52 atoms: N with Ag, 4.15 to 9.41; N with In, 4.06 to 6.08; Ag with In, 1.03 to 4.68.
In S10, in a cell of 52 atoms: N with Ag, 3.25 to 7.58; N with In, 3.63 to 5.70; Ag with In, 1.63 to 3.95.
In S11, in a cell of 52 atoms: N with Ag, 3.46 to 9.13; N with In, 4.68 to 7.32; Ag with In, 1.38 to 4.55.
In S12, in a cell of 52 atoms: N with Ag, 4.97 to 11.47; N with In, 2.86 to 6.24; Ag with In, 1.20 to 4.65.

## Competing phases

99 phases of these elements were relaxed in the same potential. They are known or predicted structures, some with an element swapped. The lowest mixture of them with the composition In3Ag3N4O16, by shares of the atoms, with formation energies in eV per atom:
0.2692 of In2O3 (Ia-3), -1.8828
0.5769 of AgNO3 (R3c), -0.2230
0.1538 of InN5O14 (I-4), -0.3350
The mixture's formation energy is -0.6871 and that of the lowest state of In3Ag3N4O16 is -0.6256 eV per atom, so the crystal lies 61.5 meV/atom above the mixture at 0 K, without zero-point energy. At 0 K in this potential, In3Ag3N4O16 is unstable against decomposition into In2O3, AgNO3 and InN5O14. A competing phase that the list lacks would raise that height.

Other phases, with the space group that each started in, its formation energy in eV per atom and its height in meV per atom above that mixture's plane, which isn't unique, as the mixture has fewer phases than elements:
N2 (Pa-3) 0.000, 0
N2 (P42/mnm) 0.000, 0
AgNO3 (P212121) -0.222, +1
AgNO3 (Pbca) -0.222, +1
N2 (R-3c) 0.002, +2
AgNO3 (R3m) -0.216, +7
In2O3 (R-3c) -1.865, +17
In2O3 (Pbca) -1.855, +28
NO2 (Im-3) -0.049, +57
AgN2O6 (P21/c) -0.119, +58
N2O5 (P63/mmc) -0.056, +58
NO2 (P21/c) -0.046, +60
AgN5O14 (P21/c) -0.074, +69
NO2 (Im-3) -0.014, +92
AgN2O6 (C2/c) -0.063, +114
InAgO2 (P63/mmc) -1.233, +123
InAgO2 (R-3m) -1.233, +123
O2 (C2/m) 0.000, +159
O2 (C2/m) 0.000, +160
O2 (P41212) 0.003, +162
AgNO2 (Imm2) -0.064, +175
NO4 (Pna21) 0.056, +183
InAg6NO11 (Fmm2) -0.261, +267
In2Ag5O6 (P-31m) -0.735, +271
Ag7NO11 (Fmm2) 0.007, +334
Ag7NO11 (R3m) 0.012, +339
AgO (P21/c) 0.000, +398
AgO (I41/a) 0.003, +401
Ag2O (Pn-3m) -0.055, +422
Ag2O (Cmce) -0.055, +422
AgO (C2/c) 0.040, +438
AgO (Cccm) 0.040, +438
Ag2O (Ibam) -0.036, +441
Ag4O3 (I41/amd) 0.021, +453
Ag3O4 (P21/c) 0.097, +461
Ag3O (P-31m) -0.056, +462
Ag4O3 (P4/mmm) 0.040, +472
Ag2O3 (Fdd2) 0.132, +482
Ag2O (P-3m1) 0.062, +540
Ag (Fm-3m) 0.000, +636
Ag (P63/mmc) 0.001, +638
Ag (P63/mmc) 0.004, +641
In3NO3 (R-3m) -1.303, +680
In3NO3 (Ima2) -1.281, +702
InO (I4/mmm) -1.543, +770
InAg8 (I4/mmm) -0.031, +1031
InAg7 (Fm-3m) -0.039, +1077
In2Ag13 (P-1) -0.033, +1114
InAg6 (R-3) 0.012, +1196
InAg5 (C2/m) -0.052, +1223
In3Ag13 (Amm2) -0.042, +1313
InAg4 (I4/m) -0.059, +1343
In3Ag10 (P63/m) -0.068, +1453
InAg3 (Pmmn) -0.073, +1522
InAg3 (Pm-3m) -0.063, +1531
InAg3 (R3) -0.004, +1590
In3Ag8 (C2/m) -0.066, +1615
In5Ag13 (P1) -0.028, +1673
In2Ag5 (C2/c) -0.035, +1696
In3Ag7 (P-1) -0.059, +1727
In4Ag9 (P-43m) -0.064, +1751
InAg2 (Cmcm) -0.064, +1849
InAg2 (P-62m) -0.042, +1871
In9Ag17 (Cm) -0.059, +1903
In3Ag5 (P-1) -0.048, +2026
In7Ag10 (C2/m) -0.052, +2162
In2Ag3 (P-3m1) -0.005, +2164
InN (P63mc) -0.015, +2219
InN (F-43m) -0.001, +2233
In3Ag4 (I4/mmm) -0.020, +2258
In9Ag11 (P2/m) -0.043, +2317
In9Ag11 (C2/m) -0.043, +2318
In4Ag5 (P-1) -0.014, +2325
In6Ag7 (R-3m) -0.017, +2388
InAg (Pnma) -0.028, +2525
InAg (P-6m2) -0.002, +2551
InAg (Pm-3m) 0.038, +2591
In6Ag5 (C2/m) 0.012, +2738
In4Ag3 (P-3) 0.004, +2830
In3Ag2 (P-3m1) 0.022, +2958
In2Ag (I4/mcm) -0.047, +3144
In2Ag (Fm-3m) -0.015, +3176
In5Ag2 (I4/mmm) 0.011, +3385
In3Ag (Pm-3m) 0.011, +3521
In5Ag (P4/mmm) 0.004, +3834
In6Ag (Cmcm) 0.031, +3952
In7Ag (Fm-3m) 0.035, +4024
In8Ag (I4/mmm) 0.022, +4064
In (I4/mmm) 0.000, +4468
In (P63/mmc) 0.004, +4472
In (R-3m) 0.006, +4474
In (I-43m) 0.015, +4483

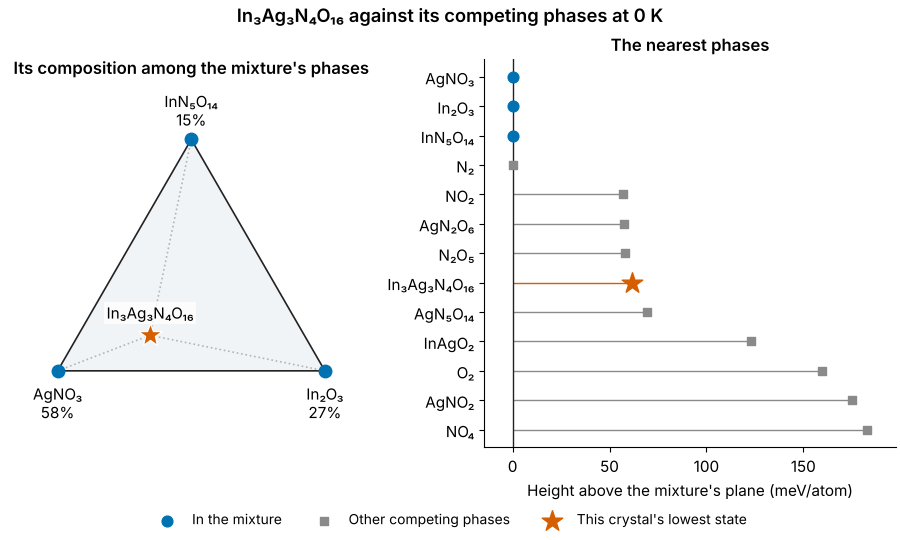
At 0 K the lowest state of In3Ag3N4O16 lies 61.5 meV/atom above the lowest mixture of the competing phases that were tried, which by shares of the atoms is 58% AgNO3, 27% In2O3 and 15% InN5O14. On the right, the lowest form of each nearby phase is set against a plane through the mixture's energies. With fewer phases than elements that plane isn't unique, so the other phases' heights depend on its choice.

## The polymorphs against temperature

A polymorph is one ordered structure, or one framework with all its orderings, and states of nearly the same structure count as one. Its free energy is its static energy, with the free energy of its own orderings if it has any, plus harmonic vibrations, which for a framework are interpolated between those of up to three orderings. The symmetry copies of a framework's lowest ordering don't count as entropy in it. Polymorphs don't mix: at each temperature the crystal takes the one of lowest free energy. The harmonic estimate flatters floppy frameworks, above all when hot, and knows nothing of melting. Orderings are worked out for only a few frameworks at most, so any other polymorph has no entropy of mixing, and its free energy is an upper bound.

The polymorphs in order of free energy at 300 K, with the space group (at a tolerance of its own, so it can differ from the other tables') and the volume in Å³/atom of the lowest state, and the energy in meV per atom above the products: static, and then the free energy at 100, 300, 600 and 900 K:
S1, P1, 13.32: +61.5; +60.9, +75.5, +192.6, +330.7
S2, P1, 13.26: +61.6; +61.2, +75.9, +193.2, +331.6
S5, P1, 12.83: +63.2; +62.2, +76.2, +192.3, +329.5
S4, P1, 12.81: +63.1; +62.2, +76.3, +192.4, +329.7
S10, P1, 12.46: +64.4; +63.4, +77.4, +193.5, +330.6
S6, P1, 12.94: +63.6; +63.0, +77.6, +194.6, +332.7
S9, P1, 13.30: +64.4; +63.7, +78.1, +194.9, +332.7
S12, P1, 13.38: +64.7; +64.0, +78.3, +194.8, +332.4
S3, P1, 12.91: +63.0; +63.0, +78.3, +196.6, +335.9
S7, P1, 12.49: +64.0; +63.5, +78.5, +196.0, +334.6
S13, P1, 13.26: +65.2; +64.3, +78.5, +195.0, +332.4
S23, P1, 12.89: +66.4; +65.2, +79.0, +194.7, +331.4
S8, P1, 12.88: +64.1; +63.9, +79.0, +196.9, +335.9
S16, P1, 12.77: +65.6; +64.8, +79.2, +195.9, +333.7
S26, P1, 13.36: +66.8; +65.9, +79.8, +195.9, +333.1
S108, P1, 13.56: +76.6; +74.4, +86.9, +200.5, +335.1

Would In3Ag3N4O16 split into other compounds? At each temperature in K, its lowest polymorph, that polymorph's free energy in meV per atom above the products', so that it splits where this is positive, and the reaction:
0 (static): S1, +61.5; 5 In3Ag3N4O16 → 7 In2O3 + 15 AgNO3 + InN5O14
100: S1, +60.9; 5 In3Ag3N4O16 → 7 In2O3 + 15 AgNO3 + InN5O14
200: S1, +65.4; 4 In3Ag3N4O16 → 6 In2O3 + 12 AgNO3 + 5 O2 (gas) + 2 N2 (gas)
300: S1, +75.5; 4 In3Ag3N4O16 → 6 In2O3 + 12 AgNO3 + 5 O2 (gas) + 2 N2 (gas)
450: S1, +127.9; In3Ag3N4O16 → 3 InAgO2 + 5 O2 (gas) + 2 N2 (gas)
600: S5, +192.3; 4 In3Ag3N4O16 → 6 In2O3 + 12 Ag + 23 O2 (gas) + 8 N2 (gas)
750: S5, +261.4; 4 In3Ag3N4O16 → 6 In2O3 + 12 Ag + 23 O2 (gas) + 8 N2 (gas)
900: S5, +329.5; 4 In3Ag3N4O16 → 6 In2O3 + 12 Ag + 23 O2 (gas) + 8 N2 (gas)

In this potential, at 100 K In3Ag3N4O16 is unstable, and would split into AgNO3, In2O3 and InN5O14; at 200 and 300 K it is unstable, and would split into AgNO3, In2O3, N2 gas and O2 gas; at 450 K it is unstable, and would split into InAgO2, N2 gas and O2 gas; at 600, 750 and 900 K it is unstable, and would split into Ag, In2O3, N2 gas and O2 gas. The products are the lowest mixture of the competing phases at each temperature, as ordered harmonic solids or ideal gases at 1 bar. There are no liquids, so a temperature at which a gas appears is rough. They form no solid solutions, which flatters a hot crystal. Nothing here says how fast it would split. Among the products at 0 K, InN5O14 came from a known structure with an element swapped. In2O3, AgNO3 and InN5O14 had over 1% of imaginary modes in a small supercell, which were counted as real, so the products' free energy is rough.

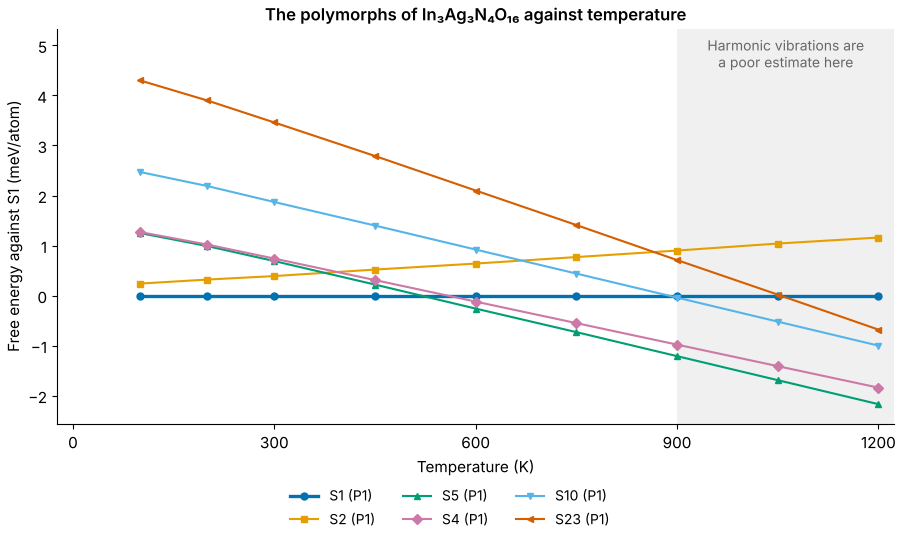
The free energies of the 6 polymorphs that come nearest to the lowest at some temperature up to 900 K, each with harmonic vibrations and any orderings of its own. The lowest is S1 from 100 to 450 K and S5 from 600 to 900 K. The next is S2 at 300 K, 0.4 meV/atom higher, and S4 at 900 K, 0.2 meV/atom higher.

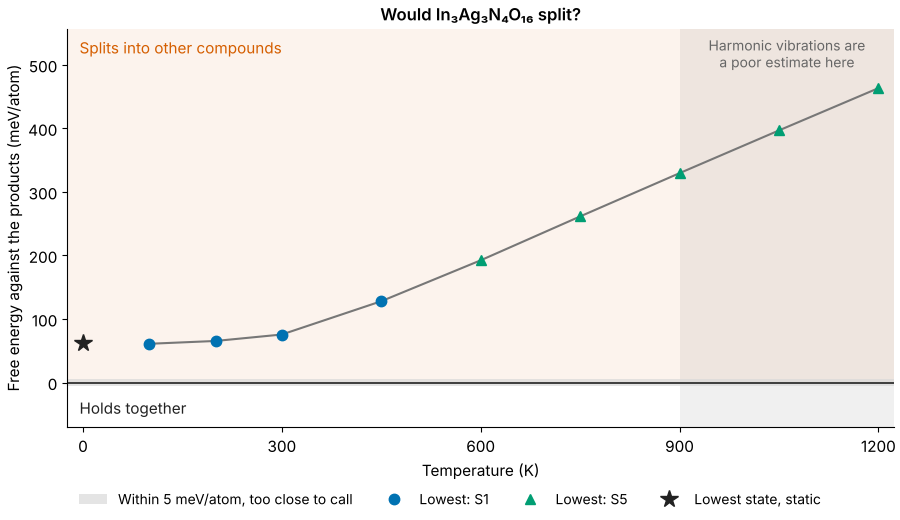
The free energy of the lowest polymorph against the lowest products at each temperature, in the learned potential with harmonic vibrations on both sides. It lies at +75.5 meV/atom at 300 K and +329.5 at 900 K. The products are AgNO3, In2O3, N2 gas and O2 gas at 300 K, and Ag, In2O3, N2 gas and O2 gas at 900 K. They form no solid solutions, and nothing is allowed to melt.
